# Photoelasticity: Ca2Sn5I2O6, polymorph S1

The nominal charges in Ca2Sn5I2O6 are Ca +2, Sn +2, I -1 and O -2.

The modes are from r²SCAN+rVV10, and the response to a field from r²SCAN, in our DFT code.

A strain changes the refractive indices. The photoelastic tensor p is the slope of the inverse of ε∞ against the strain.

The relaxed cell was strained in each of the six ways, in both senses, with the atoms held at their fractional places. The stress in GPa, positive in tension, and the forces in eV/Å are from r²SCAN+rVV10 on a mesh of 5×4×4 k-points. ε∞ is from r²SCAN on a mesh of 4×3×3. That was only the starting mesh: at a gap of 1.95 eV our DFT code was left to choose the final one, which needn't settle ε∞ itself, and a finer start needn't end on a finer mesh. Shears are engineering strains, and tensors are listed as xx, yy, zz, yz, xz and xy. Our DFT code returned:

```
strain xx +1%
stress 1.0853 0.4343 0.4218 -0.0112 -0.0535 -0.0489
ε∞ 5.847298 4.654993 5.051283 0.203935 -0.291032 -0.199854
O1 0.07611 -0.02760 0.01439
O2 0.06443 -0.04393 0.04574
O3 -0.00402 -0.00175 -0.00399
O4 0.01185 0.02078 -0.04560
O5 -0.06443 0.04393 -0.04574
O6 0.00402 0.00175 0.00399
O7 -0.01185 -0.02078 0.04560
O8 -0.01096 0.01021 -0.04547
O9 0.01475 0.02874 0.01722
O10 -0.07611 0.02760 -0.01439
O11 0.01096 -0.01021 0.04547
O12 -0.01475 -0.02874 -0.01722
Ca1 0.05897 0.01441 0.00752
Ca2 0.00000 0.00000 0.00000
Ca3 -0.05897 -0.01441 -0.00752
Ca4 0.00000 0.00000 0.00000
Sn1 -0.09963 0.08693 0.04913
Sn2 -0.04087 0.09759 -0.01888
Sn3 -0.02301 -0.08149 0.08787
Sn4 -0.06175 -0.08512 -0.01092
Sn5 -0.00006 0.03817 -0.07468
Sn6 0.02301 0.08149 -0.08787
Sn7 0.06175 0.08512 0.01092
Sn8 0.09963 -0.08693 -0.04913
Sn9 0.00006 -0.03817 0.07468
Sn10 0.04087 -0.09759 0.01888
I1 -0.00288 0.00423 0.01524
I2 -0.04284 0.01406 -0.00811
I3 0.04284 -0.01406 0.00811
I4 0.00288 -0.00423 -0.01524

strain xx -1%
stress -1.1521 -0.4654 -0.4621 0.0114 0.0601 0.0619
ε∞ 5.913463 4.706275 5.106552 0.211607 -0.287140 -0.202700
O1 -0.08453 0.03274 -0.01770
O2 -0.07282 0.04806 -0.05185
O3 0.00239 0.00370 0.00366
O4 -0.01454 -0.02536 0.04783
O5 0.07282 -0.04806 0.05185
O6 -0.00239 -0.00370 -0.00366
O7 0.01454 0.02536 -0.04783
O8 0.01019 -0.01162 0.05068
O9 -0.01157 -0.02605 -0.01691
O10 0.08453 -0.03274 0.01770
O11 -0.01019 0.01162 -0.05068
O12 0.01157 0.02605 0.01691
Ca1 -0.05977 -0.01225 -0.00606
Ca2 0.00000 0.00000 0.00000
Ca3 0.05977 0.01225 0.00606
Ca4 0.00000 0.00000 0.00000
Sn1 0.10815 -0.09346 -0.05395
Sn2 0.04676 -0.10768 0.02409
Sn3 0.02091 0.08248 -0.09243
Sn4 0.06548 0.08903 0.01109
Sn5 -0.00592 -0.04167 0.07931
Sn6 -0.02091 -0.08248 0.09243
Sn7 -0.06548 -0.08903 -0.01109
Sn8 -0.10815 0.09346 0.05395
Sn9 0.00592 0.04167 -0.07931
Sn10 -0.04676 0.10768 -0.02409
I1 0.00464 -0.00698 -0.01516
I2 0.04817 -0.01554 0.00592
I3 -0.04817 0.01554 -0.00592
I4 -0.00464 0.00698 0.01516

strain yy +1%
stress 0.4316 1.2247 0.2530 -0.0151 0.0284 0.0184
ε∞ 5.827438 4.650978 5.045263 0.206675 -0.285230 -0.206003
O1 0.06874 0.05266 0.05153
O2 0.02806 -0.01375 0.02165
O3 0.05040 0.06246 -0.00915
O4 -0.02724 0.00868 0.00862
O5 -0.02806 0.01375 -0.02165
O6 -0.05040 -0.06246 0.00915
O7 0.02724 -0.00868 -0.00862
O8 -0.02353 -0.03089 -0.04443
O9 0.10490 0.06662 -0.01995
O10 -0.06874 -0.05266 -0.05153
O11 0.02353 0.03089 0.04443
O12 -0.10490 -0.06662 0.01995
Ca1 0.01106 0.08464 -0.02089
Ca2 0.00000 0.00000 0.00000
Ca3 -0.01106 -0.08464 0.02089
Ca4 0.00000 0.00000 0.00000
Sn1 -0.04012 0.22275 -0.01907
Sn2 0.00501 0.20422 -0.01440
Sn3 -0.01675 -0.25335 0.03628
Sn4 -0.09608 -0.23212 -0.00438
Sn5 -0.03762 0.15738 -0.06246
Sn6 0.01675 0.25335 -0.03628
Sn7 0.09608 0.23212 0.00438
Sn8 0.04012 -0.22275 0.01907
Sn9 0.03762 -0.15738 0.06246
Sn10 -0.00501 -0.20422 0.01440
I1 0.00077 -0.04340 0.01040
I2 -0.02334 0.05773 -0.00832
I3 0.02334 -0.05773 0.00832
I4 -0.00077 0.04340 -0.01040

strain yy -1%
stress -0.4683 -1.3289 -0.2750 0.0126 -0.0342 -0.0264
ε∞ 5.933512 4.710776 5.112632 0.208748 -0.292828 -0.196500
O1 -0.08158 -0.06386 -0.05544
O2 -0.03363 0.01032 -0.02503
O3 -0.05847 -0.06898 0.01017
O4 0.02303 -0.01096 -0.00897
O5 0.03363 -0.01032 0.02503
O6 0.05847 0.06898 -0.01017
O7 -0.02303 0.01096 0.00897
O8 0.02898 0.04259 0.04775
O9 -0.12012 -0.07134 0.02287
O10 0.08158 0.06386 0.05544
O11 -0.02898 -0.04259 -0.04775
O12 0.12012 0.07134 -0.02287
Ca1 -0.01004 -0.09215 0.02066
Ca2 0.00000 0.00000 0.00000
Ca3 0.01004 0.09215 -0.02066
Ca4 0.00000 0.00000 0.00000
Sn1 0.04650 -0.24175 0.01312
Sn2 -0.00638 -0.21955 0.01873
Sn3 0.02267 0.27076 -0.03583
Sn4 0.10643 0.25361 0.00434
Sn5 0.04502 -0.17134 0.06415
Sn6 -0.02267 -0.27076 0.03583
Sn7 -0.10643 -0.25361 -0.00434
Sn8 -0.04650 0.24175 -0.01312
Sn9 -0.04502 0.17134 -0.06415
Sn10 0.00638 0.21955 -0.01873
I1 -0.00002 0.04614 -0.01021
I2 0.02404 -0.06256 0.00812
I3 -0.02404 0.06256 -0.00812
I4 0.00002 -0.04614 0.01021

strain zz +1%
stress 0.4244 0.2582 1.3583 -0.0142 -0.0844 0.0221
ε∞ 5.841100 4.657441 5.044028 0.199980 -0.298399 -0.205478
O1 -0.02834 -0.02631 -0.01190
O2 -0.05785 -0.00837 0.09800
O3 -0.07235 -0.02032 -0.12116
O4 0.08837 0.02202 0.00333
O5 0.05785 0.00837 -0.09800
O6 0.07235 0.02032 0.12116
O7 -0.08837 -0.02202 -0.00333
O8 0.03444 0.02866 -0.02801
O9 0.00803 0.01136 0.02540
O10 0.02834 0.02631 0.01190
O11 -0.03444 -0.02866 0.02801
O12 -0.00803 -0.01136 -0.02540
Ca1 0.05451 0.00705 0.04852
Ca2 0.00000 0.00000 0.00000
Ca3 -0.05451 -0.00705 -0.04852
Ca4 0.00000 0.00000 0.00000
Sn1 -0.12308 0.02863 0.23960
Sn2 -0.02506 0.07129 -0.26571
Sn3 -0.06993 -0.05122 0.17893
Sn4 -0.01808 -0.02731 -0.08158
Sn5 -0.03241 0.01521 -0.24529
Sn6 0.06993 0.05122 -0.17893
Sn7 0.01808 0.02731 0.08158
Sn8 0.12308 -0.02863 -0.23960
Sn9 0.03241 -0.01521 0.24529
Sn10 0.02506 -0.07129 0.26571
I1 0.00001 -0.00750 0.09442
I2 -0.00161 0.00952 -0.00138
I3 0.00161 -0.00952 0.00138
I4 -0.00001 0.00750 -0.09442

strain zz -1%
stress -0.4596 -0.2696 -1.4911 0.0108 0.0890 -0.0270
ε∞ 5.919430 4.703328 5.115138 0.216093 -0.279514 -0.196722
O1 0.02892 0.02918 0.01188
O2 0.06615 0.00813 -0.10269
O3 0.08016 0.02313 0.13514
O4 -0.10504 -0.02345 -0.01877
O5 -0.06615 -0.00813 0.10269
O6 -0.08016 -0.02313 -0.13514
O7 0.10504 0.02345 0.01877
O8 -0.03917 -0.02795 0.02126
O9 -0.00601 -0.01069 -0.02343
O10 -0.02892 -0.02918 -0.01188
O11 0.03917 0.02795 -0.02126
O12 0.00601 0.01069 0.02343
Ca1 -0.05582 -0.00609 -0.05308
Ca2 0.00000 0.00000 0.00000
Ca3 0.05582 0.00609 0.05308
Ca4 0.00000 0.00000 0.00000
Sn1 0.14048 -0.03067 -0.26053
Sn2 0.02737 -0.07741 0.30304
Sn3 0.08012 0.05026 -0.19028
Sn4 0.01981 0.03130 0.09075
Sn5 0.03857 -0.01582 0.26170
Sn6 -0.08012 -0.05026 0.19028
Sn7 -0.01981 -0.03130 -0.09075
Sn8 -0.14048 0.03067 0.26053
Sn9 -0.03857 0.01582 -0.26170
Sn10 -0.02737 0.07741 -0.30304
I1 0.00170 0.00249 -0.10412
I2 0.00153 -0.00863 -0.00194
I3 -0.00153 0.00863 0.00194
I4 -0.00170 -0.00249 0.10412

strain yz +2%
stress -0.0320 -0.0296 -0.0356 0.5076 0.0509 0.0616
ε∞ 5.864980 4.702563 5.067473 0.212054 -0.295364 -0.196215
O1 -0.05685 0.10343 -0.05823
O2 0.00103 0.03768 -0.00784
O3 0.01260 -0.01715 -0.03923
O4 -0.02075 -0.01840 0.06645
O5 -0.00103 -0.03768 0.00784
O6 -0.01260 0.01715 0.03923
O7 0.02075 0.01840 -0.06645
O8 -0.00690 -0.06233 0.04109
O9 -0.02134 -0.04358 -0.00258
O10 0.05685 -0.10343 0.05823
O11 0.00690 0.06233 -0.04109
O12 0.02134 0.04358 0.00258
Ca1 -0.01735 0.00789 0.01561
Ca2 0.00000 0.00000 0.00000
Ca3 0.01735 -0.00789 -0.01561
Ca4 0.00000 0.00000 0.00000
Sn1 0.05809 -0.00340 0.03659
Sn2 0.03037 -0.03800 0.12027
Sn3 -0.02981 0.06451 -0.09984
Sn4 0.00848 -0.00276 -0.05302
Sn5 -0.03512 -0.07894 0.05104
Sn6 0.02981 -0.06451 0.09984
Sn7 -0.00848 0.00276 0.05302
Sn8 -0.05809 0.00340 -0.03659
Sn9 0.03512 0.07894 -0.05104
Sn10 -0.03037 0.03800 -0.12027
I1 0.01593 0.01361 -0.00376
I2 0.00460 -0.02500 0.02548
I3 -0.00460 0.02500 -0.02548
I4 -0.01593 -0.01361 0.00376

strain yz -2%
stress 0.0132 0.0260 0.0147 -0.5154 -0.0588 -0.0654
ε∞ 5.898651 4.660661 5.093445 0.203234 -0.282454 -0.205403
O1 0.05205 -0.10527 0.05403
O2 -0.00365 -0.04204 0.00514
O3 -0.01285 0.01968 0.04172
O4 0.01698 0.01658 -0.06585
O5 0.00365 0.04204 -0.00514
O6 0.01285 -0.01968 -0.04172
O7 -0.01698 -0.01658 0.06585
O8 0.00892 0.06619 -0.04044
O9 0.02204 0.04906 0.00726
O10 -0.05205 0.10527 -0.05403
O11 -0.00892 -0.06619 0.04044
O12 -0.02204 -0.04906 -0.00726
Ca1 0.01638 -0.00758 -0.01650
Ca2 0.00000 0.00000 0.00000
Ca3 -0.01638 0.00758 0.01650
Ca4 0.00000 0.00000 0.00000
Sn1 -0.05153 -0.00385 -0.04138
Sn2 -0.02918 0.03831 -0.11678
Sn3 0.03152 -0.06426 0.09898
Sn4 -0.00685 0.00425 0.05624
Sn5 0.03640 0.07941 -0.05045
Sn6 -0.03152 0.06426 -0.09898
Sn7 0.00685 -0.00425 -0.05624
Sn8 0.05153 0.00385 0.04138
Sn9 -0.03640 -0.07941 0.05045
Sn10 0.02918 -0.03831 0.11678
I1 -0.01383 -0.01559 0.00226
I2 -0.00436 0.02113 -0.02698
I3 0.00436 -0.02113 0.02698
I4 0.01383 0.01559 -0.00226

strain xz +2%
stress -0.1441 0.0532 -0.2192 0.0550 0.8358 -0.0042
ε∞ 5.872446 4.678891 5.057346 0.199568 -0.291986 -0.203527
O1 0.04828 -0.06801 -0.01958
O2 0.08845 -0.00218 -0.11646
O3 0.04223 0.02835 -0.09536
O4 -0.12272 -0.01200 0.17739
O5 -0.08845 0.00218 0.11646
O6 -0.04223 -0.02835 0.09536
O7 0.12272 0.01200 -0.17739
O8 -0.08641 -0.00590 0.06874
O9 0.03344 -0.01750 -0.00712
O10 -0.04828 0.06801 0.01958
O11 0.08641 0.00590 -0.06874
O12 -0.03344 0.01750 0.00712
Ca1 -0.02855 -0.00735 0.05464
Ca2 0.00000 0.00000 0.00000
Ca3 0.02855 0.00735 -0.05464
Ca4 0.00000 0.00000 0.00000
Sn1 0.09929 0.06272 -0.25418
Sn2 0.01008 0.03981 -0.01792
Sn3 0.15849 -0.03214 -0.17008
Sn4 -0.01692 0.02751 -0.00150
Sn5 -0.14358 -0.04359 -0.04321
Sn6 -0.15849 0.03214 0.17008
Sn7 0.01692 -0.02751 0.00150
Sn8 -0.09929 -0.06272 0.25418
Sn9 0.14358 0.04359 0.04321
Sn10 -0.01008 -0.03981 0.01792
I1 0.02146 0.01239 0.00475
I2 -0.00408 0.00649 0.01346
I3 0.00408 -0.00649 -0.01346
I4 -0.02146 -0.01239 -0.00475

strain xz -2%
stress 0.0835 -0.0718 0.1278 -0.0551 -0.8232 0.0000
ε∞ 5.892371 4.682970 5.103057 0.216053 -0.284916 -0.199128
O1 -0.04872 0.07578 0.02326
O2 -0.07762 0.00348 0.09659
O3 -0.02813 -0.02424 0.10386
O4 0.10602 0.00628 -0.15562
O5 0.07762 -0.00348 -0.09659
O6 0.02813 0.02424 -0.10386
O7 -0.10602 -0.00628 0.15562
O8 0.07881 0.00289 -0.06715
O9 -0.02454 0.01952 0.00528
O10 0.04872 -0.07578 -0.02326
O11 -0.07881 -0.00289 0.06715
O12 0.02454 -0.01952 -0.00528
Ca1 0.02741 0.00962 -0.04893
Ca2 0.00000 0.00000 0.00000
Ca3 -0.02741 -0.00962 0.04893
Ca4 0.00000 0.00000 0.00000
Sn1 -0.07575 -0.06918 0.22388
Sn2 -0.00663 -0.04493 0.02396
Sn3 -0.14561 0.03408 0.14747
Sn4 0.01815 -0.02366 0.00211
Sn5 0.14466 0.03997 0.06341
Sn6 0.14561 -0.03408 -0.14747
Sn7 -0.01815 0.02366 -0.00211
Sn8 0.07575 0.06918 -0.22388
Sn9 -0.14466 -0.03997 -0.06341
Sn10 0.00663 0.04493 -0.02396
I1 -0.01998 -0.01440 -0.00817
I2 0.00204 -0.00749 -0.01336
I3 -0.00204 0.00749 0.01336
I4 0.01998 0.01440 0.00817

strain xy +2%
stress -0.1491 0.0013 0.0342 0.0657 -0.0054 0.8637
ε∞ 5.882766 4.676259 5.076516 0.207127 -0.297556 -0.198496
O1 -0.06372 0.14132 -0.05631
O2 -0.08414 0.08650 -0.01674
O3 0.00123 0.09350 0.00394
O4 0.06586 -0.03882 -0.02482
O5 0.08414 -0.08650 0.01674
O6 -0.00123 -0.09350 -0.00394
O7 -0.06586 0.03882 0.02482
O8 -0.00056 -0.06951 -0.00484
O9 0.01621 0.17265 -0.00880
O10 0.06372 -0.14132 0.05631
O11 0.00056 0.06951 0.00484
O12 -0.01621 -0.17265 0.00880
Ca1 -0.01369 0.02341 -0.01841
Ca2 0.00000 0.00000 0.00000
Ca3 0.01369 -0.02341 0.01841
Ca4 0.00000 0.00000 0.00000
Sn1 0.13328 -0.04052 0.06976
Sn2 0.21042 -0.01071 0.03994
Sn3 -0.09872 -0.03389 -0.04494
Sn4 -0.11860 -0.09314 0.00926
Sn5 0.06397 -0.08975 -0.03930
Sn6 0.09872 0.03389 0.04494
Sn7 0.11860 0.09314 -0.00926
Sn8 -0.13328 0.04052 -0.06976
Sn9 -0.06397 0.08975 0.03930
Sn10 -0.21042 0.01071 -0.03994
I1 -0.00733 0.00018 0.02042
I2 0.04736 -0.02617 0.00862
I3 -0.04736 0.02617 -0.00862
I4 0.00733 -0.00018 -0.02042

strain xy -2%
stress 0.0731 -0.0883 -0.0639 -0.0616 -0.0011 -0.8536
ε∞ 5.878558 4.686030 5.082130 0.208561 -0.280476 -0.202168
O1 0.04302 -0.13940 0.04975
O2 0.06718 -0.07897 0.01389
O3 -0.01530 -0.10319 -0.00580
O4 -0.06287 0.03273 0.02544
O5 -0.06718 0.07897 -0.01389
O6 0.01530 0.10319 0.00580
O7 0.06287 -0.03273 -0.02544
O8 0.01182 0.07688 0.00988
O9 -0.02652 -0.17406 0.01213
O10 -0.04302 0.13940 -0.04975
O11 -0.01182 -0.07688 -0.00988
O12 0.02652 0.17406 -0.01213
Ca1 0.01187 -0.02968 0.01755
Ca2 0.00000 0.00000 0.00000
Ca3 -0.01187 0.02968 -0.01755
Ca4 0.00000 0.00000 0.00000
Sn1 -0.12115 0.01698 -0.06865
Sn2 -0.20346 -0.01892 -0.03532
Sn3 0.09803 0.04924 0.03990
Sn4 0.12346 0.10921 -0.00932
Sn5 -0.05820 0.07590 0.04248
Sn6 -0.09803 -0.04924 -0.03990
Sn7 -0.12346 -0.10921 0.00932
Sn8 0.12115 -0.01698 0.06865
Sn9 0.05820 -0.07590 -0.04248
Sn10 0.20346 0.01892 0.03532
I1 0.01372 -0.00360 -0.02030
I2 -0.04535 0.02547 -0.01187
I3 0.04535 -0.02547 0.01187
I4 -0.01372 0.00360 0.02030
```

For the strain xx, ε∞ xx has the slope (5.847298 − 5.913463)/0.02 = -3.3082. The slope of the inverse is −ε∞⁻¹ (slope) ε∞⁻¹. Here and for the indices, ε∞ is the unstrained one of the permittivity's run, from a mesh of 4×3×3, whose xx, yy, zz, yz, xz and xy are 5.8770, 4.6787, 5.0774, 0.2072, -0.2878, -0.2029. With the light's pairs xx, yy, zz, yz, xz and xy as rows and the strains as columns, and averaged over the symmetry, p with the atoms held is:

```
 0.097   0.155   0.119   0.025   0.016  -0.002
 0.116   0.139   0.104  -0.048   0.004   0.011
 0.108   0.131   0.140   0.027   0.044   0.007
 0.007  -0.006   0.027  -0.009   0.016   0.001
 0.018   0.001   0.045   0.014   0.009   0.015
 0.003   0.029   0.024  -0.010   0.005  -0.004
```

The strain's forces shift the atoms by the inverse of the force constants times those forces, and the Raman tensors turn the shifts into a further change of ε∞, 4π/V times their product. That adds:

```
 0.113   0.088   0.148  -0.006   0.014   0.041
 0.177   0.355   0.147  -0.020  -0.002   0.024
 0.162   0.167   0.411   0.051  -0.011   0.050
-0.042  -0.051  -0.021   0.026   0.009  -0.006
-0.013  -0.012  -0.067  -0.018   0.033  -0.001
 0.042   0.018   0.027   0.012  -0.003   0.057
```

So the whole tensor is:

```
 0.210   0.244   0.267   0.019   0.030   0.039
 0.294   0.494   0.252  -0.068   0.001   0.035
 0.270   0.298   0.551   0.078   0.033   0.057
-0.035  -0.057   0.006   0.018   0.025  -0.005
 0.004  -0.010  -0.021  -0.004   0.042   0.014
 0.045   0.047   0.051   0.002   0.002   0.054
```

The strain yy was repeated from a mesh of 5×5×4, which returned these values of ε∞ for its two senses:

```
5.826091 4.650543 5.044881 0.206824 -0.284908 -0.205590
5.932409 4.710386 5.112802 0.208888 -0.292656 -0.196199
```

Its largest entry is p₃₃ = 0.551. The tests of the frequencies move the ions' part by up to 0.0026, and the Raman tensors' error by up to 0.0034. That repeat moves its column by up to 0.0011. In quadrature, and rounded up, that is ±0.005. The cutoff and the size of the strains weren't tested.

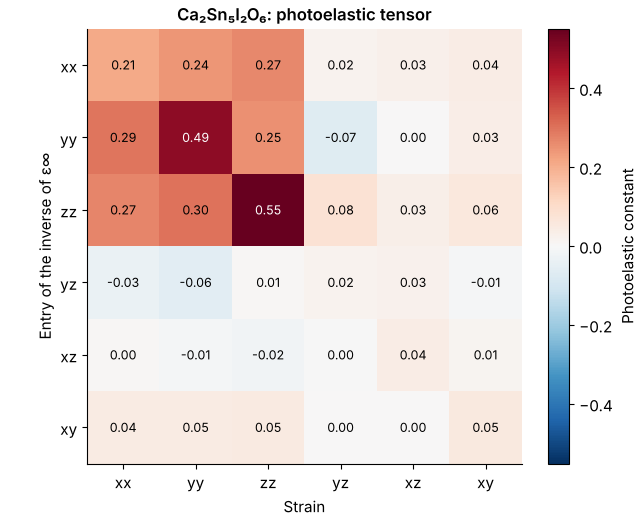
The photoelastic constants of polymorph S1 of Ca2Sn5I2O6, with the atoms free: the change of each entry of the inverse of ε∞ for each strain.

The same stresses and forces give the elastic constants in GPa, with the atoms free:

```
74.1   6.4  16.4   4.5  -4.1  -3.2
 6.4  20.5   3.4  -0.9  -0.8   1.8
16.4   3.4  43.9   7.5   0.5   0.1
 4.5  -0.9   7.5   6.5   1.4   0.2
-4.1  -0.8   0.5   1.4  21.8   4.3
-3.2   1.8   0.1   0.2   4.3  12.3
```

Their inverse gives the strains for a pressure of 1 GPa as -0.6613, -4.3008, -2.0944, 2.3575, -0.5134, 0.6340%. Through p, ε∞ then changes by 0.58209, 0.64455 and 0.61942 along x, y and z, and over 2n that is 0.12005, 0.14899 and 0.13745 in the index for each GPa.

Sound bends light in proportion to n⁶p²/ρv³. The density ρ is 4841 kg/m³, and the speed v of a compression along each axis, taken as √(C/ρ) with that axis's own constant, is 3912, 2057 and 3011 m/s. With the light's polarisation as rows and the sound's direction as columns, the figures in 10⁻¹⁵ s³/kg are:

```
 30.93  286.15  109.24
 30.53  593.89   49.10
 32.87  275.37  301.32
```

That leaves out the coupling to shear waves along an axis of low symmetry.

The error bars are numerical, and rounded up. They leave out the functional's own error, which is usually the larger, and all effects of temperature.

These are this log's own runs. The modes and the unstrained crystal's tensors are from those of the earlier logs, whose wall times name their builds.

```
Our DFT code, r²SCAN+rVV10, the stress and forces of a strained cell: 30 atoms (P-1 at rest), 5×4×4 k-points, 500 eV, 8 s (median of 12 runs) on one NVIDIA H100 GPU
Our DFT code, r²SCAN, ε∞ of a strained cell: 30 atoms (P-1 at rest), 4×3×3 k-points, 500 eV, 5.9 min (median of 12 runs) on one NVIDIA H100 GPU; the unmoved cell's ε∞ took 6 s, but in a newer build
Our DFT code, r²SCAN, ε∞ of a strained cell, from a finer mesh: 30 atoms (P-1 at rest), 5×5×4 k-points, 500 eV, 9.9 min (median of 2 runs) on one NVIDIA H100 GPU
```
